# Inelastic neutron scattering: GdMnSbO5, polymorph S2

The nominal charges in GdMnSbO5 are Gd +3, Mn +2, Sb +5 and O -2.

The phonons here are calculated in the learned interatomic potential that was used for the structure search.

A neutron that creates a phonon loses that phonon's energy, so the scattering at each momentum transfer Q maps the spectrum. For one mode of angular frequency ω and eigenvector e, the strength is |Σ b·exp(−Q·U·Q/2)·(Q·e)/√m|²·(n + 1)·ħ/(2ω). Σ runs over the primitive cell's N atoms, b is the natural element's coherent scattering length in pymatgen's table, U the atom's mean square displacement, m its mass and n the mode's occupation. The dynamical matrix is taken at Q with the atoms' positions in its phases, so e already holds the phase factor through which the atoms interfere. S(Q, E) is the sum of the strengths in an energy bin, averaged over the directions of Q, and divided by N and by the bin's width. Modes under 0.1 THz are left out.

Polymorph S2's values are those of ordering S2 (Pna2_1, 32 atoms) alone. It stands for 100% of the weight at 300 K, which is its own and that of any other orderings that weren't calculated and are assigned to it. It is periodic, so disorder among the sites isn't included.

## Polymorph S2

The phonons are the learned potential's, from a supercell of 3424 atoms. In each of 40 shells of Q, 0.25 1/Å thick, 100 vectors were drawn at random. The table gives S(Q, E) in thousandths of fm² per meV and atom, averaged over ranges of Q in 1/Å. Empty rows are skipped. Below the optical modes the scattering comes from few of the vectors, and is the least sure. Warming fills the low modes, but its thermal factor also weakens every one-phonon line, so the warm spectrum can lie under the cold one at high energies.

| Energy (meV) | 20 K, Q 0 to 2 | 20 K, Q 2 to 4 | 20 K, Q 4 to 6 | 20 K, Q 6 to 8 | 20 K, Q 8 to 10 | 300 K, Q 2 to 10 |
| --- | --- | --- | --- | --- | --- | --- |
| 0.0 to 2.4 | 0.1 | 0.5 | 3.1 | 2.0 | 1.5 | 15.9 |
| 2.4 to 4.7 | 0.2 | 2.0 | 6.4 | 8.6 | 14.7 | 46.4 |
| 4.7 to 7.1 | 0.3 | 4.0 | 10.3 | 19.9 | 30.5 | 63.3 |
| 7.1 to 9.5 | 1.0 | 12.9 | 32.0 | 57.4 | 89.2 | 137.0 |
| 9.5 to 11.8 | 1.1 | 13.8 | 31.5 | 60.3 | 90.6 | 118.1 |
| 11.8 to 14.2 | 1.0 | 11.8 | 29.1 | 55.5 | 81.0 | 92.2 |
| 14.2 to 16.6 | 1.4 | 12.6 | 31.3 | 61.0 | 86.3 | 87.4 |
| 16.6 to 18.9 | 1.2 | 10.2 | 27.2 | 51.0 | 71.5 | 65.8 |
| 18.9 to 21.3 | 1.3 | 10.6 | 28.3 | 52.5 | 75.1 | 62.5 |
| 21.3 to 23.7 | 0.9 | 8.2 | 23.9 | 40.4 | 57.8 | 44.9 |
| 23.7 to 26.0 | 0.8 | 7.7 | 19.8 | 39.1 | 55.5 | 40.0 |
| 26.0 to 28.4 | 0.8 | 9.2 | 22.2 | 39.0 | 58.8 | 39.8 |
| 28.4 to 30.8 | 1.0 | 10.0 | 27.1 | 48.4 | 72.2 | 46.6 |
| 30.8 to 33.2 | 0.8 | 9.6 | 25.0 | 45.1 | 65.2 | 41.1 |
| 33.2 to 35.5 | 0.8 | 12.5 | 31.0 | 56.0 | 81.6 | 50.9 |
| 35.5 to 37.9 | 0.9 | 10.4 | 26.3 | 47.4 | 72.0 | 42.3 |
| 37.9 to 40.3 | 1.0 | 10.8 | 28.9 | 51.1 | 78.9 | 44.9 |
| 40.3 to 42.6 | 0.8 | 10.8 | 27.2 | 50.6 | 74.2 | 42.7 |
| 42.6 to 45.0 | 1.4 | 13.9 | 35.8 | 67.2 | 97.8 | 54.9 |
| 45.0 to 47.4 | 0.5 | 4.1 | 10.2 | 16.5 | 24.9 | 13.9 |
| 47.4 to 49.7 | 1.3 | 10.4 | 28.5 | 51.8 | 77.4 | 41.4 |
| 49.7 to 52.1 | 1.2 | 7.8 | 20.3 | 36.4 | 54.2 | 28.6 |
| 52.1 to 54.5 | 1.1 | 7.9 | 20.7 | 36.3 | 56.4 | 28.8 |
| 54.5 to 56.8 | 0.9 | 5.0 | 12.0 | 22.0 | 33.8 | 17.2 |
| 56.8 to 59.2 | 0.8 | 4.7 | 12.5 | 23.9 | 35.2 | 18.1 |
| 59.2 to 61.6 | 1.4 | 7.8 | 20.4 | 37.2 | 55.0 | 28.4 |
| 61.6 to 63.9 | 0.7 | 4.0 | 10.3 | 18.4 | 27.1 | 14.1 |
| 63.9 to 66.3 | 0.4 | 3.5 | 7.9 | 15.3 | 22.2 | 11.4 |
| 66.3 to 68.7 | 0.5 | 3.8 | 9.7 | 19.2 | 27.9 | 14.1 |
| 68.7 to 71.0 | 0.9 | 6.3 | 16.5 | 28.1 | 44.1 | 21.9 |
| 71.0 to 73.4 | 0.9 | 5.5 | 15.0 | 25.8 | 39.0 | 19.6 |
| 73.4 to 75.8 | 0.9 | 5.5 | 14.8 | 26.4 | 40.8 | 19.9 |
| 75.8 to 78.1 | 0.9 | 4.6 | 12.2 | 21.4 | 33.8 | 16.3 |
| 78.1 to 80.5 | 1.4 | 6.8 | 18.0 | 33.3 | 51.2 | 24.6 |
| 80.5 to 82.9 | 1.0 | 4.4 | 11.0 | 21.1 | 32.9 | 15.7 |
| 82.9 to 85.2 | 0.9 | 3.4 | 9.1 | 15.9 | 26.8 | 12.4 |
| 85.2 to 87.6 | 0.2 | 0.7 | 1.6 | 2.9 | 5.4 | 2.4 |
| 87.6 to 90.0 | 0.9 | 3.0 | 8.1 | 15.2 | 23.6 | 11.2 |
| 90.0 to 92.3 | 1.4 | 4.1 | 10.9 | 20.2 | 31.1 | 14.9 |

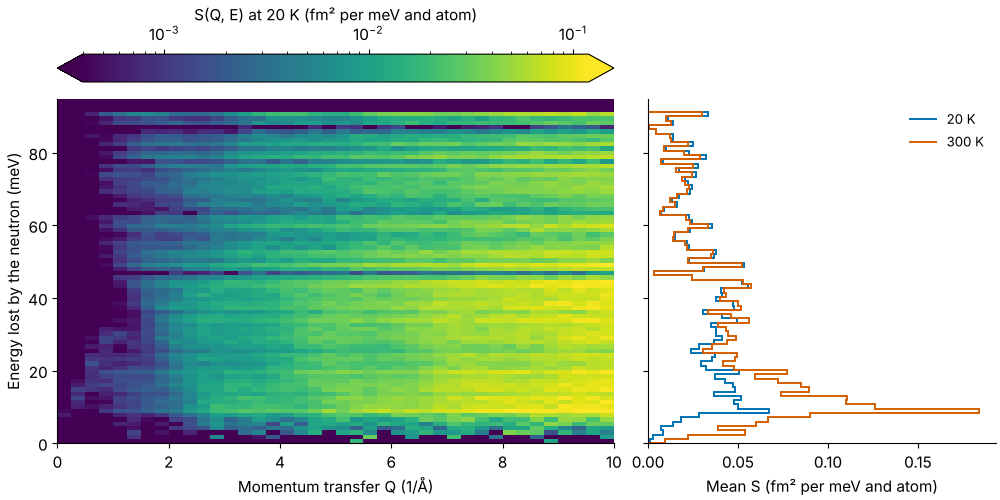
The coherent one-phonon scattering by a powder of S2 at 20 K (left, on a logarithmic scale), and its mean over Q from 2 to 10 1/Å at two temperatures (right). The speckle comes from sampling 100 vectors in each shell of Q.

These are the peaks of the mean spectrum at 20 K. A peak is a bin, 1.18 meV wide, that stands over three combined standard errors above the dip between it and any higher one. The search starts after the first bin that lies wholly above 0.1 THz, and at most the ten highest are listed.

| Energy (meV) | THz | S (fm² per meV and atom) | Standard error of S over ten batches of directions |
| --- | --- | --- | --- |
| 8.9 | 2.15 | 0.0672 | ±0.0011 |
| 12.4 | 3.01 | 0.0519 | ±0.0008 |
| 14.8 | 3.58 | 0.0481 | ±0.0010 |
| 19.5 | 4.72 | 0.0508 | ±0.0009 |
| 29.0 | 7.01 | 0.0413 | ±0.0005 |
| 33.7 | 8.16 | 0.0494 | ±0.0010 |
| 37.3 | 9.02 | 0.0477 | ±0.0007 |
| 43.2 | 10.45 | 0.0553 | ±0.0007 |
| 49.1 | 11.88 | 0.0532 | ±0.0007 |
| 52.7 | 12.74 | 0.0378 | ±0.0010 |

## Limits

The bars cover the sampling alone. Incoherent scattering, absorption, scattering by several phonons and the modes' widths are left out, as is which Q and E an instrument can reach. No separate long-range electric term is added to the phonons, so the splitting of longitudinal from transverse optical modes is missing at Γ and rough near it. Neutrons are strongly absorbed by natural Gd, and that absorption is left out. The potential has no spins, and magnetic scattering is left out. The scattering length of Gd is complex and depends on energy, and one real number is used for it.
